# The orderings of Sr4Cu8Si5Se3O24 on framework F1

The nominal charges in Sr4Cu8Si5Se3O24 are Sr +2, Cu +1, Si +4, Se +4 and O -2. This lists ways in which its elements can be arranged on one framework, each relaxed, atoms and cell together. These energies come from a learned interatomic potential, not from DFT, and are for static structures at zero pressure.

Framework F1 was taken from state S1. In its cell of 44 atoms, Si and Se share sites, which gives 56 arrangements. With the shared sites taken as alike it has space group P1, and 1 symmetry operations map the cell on itself. Symmetry leaves 56 distinct ones, and all were relaxed. In 16 the atoms left the framework as they relaxed.

The mean cell, in Å and degrees: a 7.599, b 7.770, c 12.443, α 72.6, β 83.9, γ 76.1
Its other atoms, in fractional coordinates:
Sr 0.894 0.622 0.094
Sr 0.015 0.342 0.420
Sr 0.916 0.813 0.505
Sr 0.100 0.132 0.983
Cu 0.298 0.183 0.681
Cu 0.089 0.929 0.730
Cu 0.599 0.427 0.964
Cu 0.282 0.602 0.908
Cu 0.327 0.136 0.234
Cu 0.636 0.851 0.284
Cu 0.381 0.529 0.530
Cu 0.515 0.481 0.278
O 0.498 0.663 0.912
O 0.469 0.990 0.930
O 0.466 0.281 0.574
O 0.843 0.122 0.545
O 0.608 0.944 0.695
O 0.714 0.278 0.698
O 0.927 0.036 0.310
O 0.769 0.381 0.278
O 0.032 0.732 0.706
O 0.075 0.514 0.914
O 0.956 0.281 0.126
O 0.783 0.782 0.893
O 0.599 0.852 0.436
O 0.289 0.119 0.388
O 0.694 0.188 0.020
O 0.643 0.855 0.133
O 0.271 0.776 0.484
O 0.365 0.148 0.083
O 0.110 0.133 0.770
O 0.878 0.449 0.789
O 0.095 0.820 0.114
O 0.276 0.568 0.274
O 0.947 0.473 0.576
O 0.959 0.672 0.314
The shared sites:
1 0.910 0.336 0.694
2 0.669 0.157 0.622
3 0.567 0.849 0.857
4 0.937 0.619 0.815
5 0.847 0.205 0.227
6 0.558 0.051 0.039
7 0.391 0.920 0.460
8 0.135 0.740 0.247

Each line gives the elements on the shared sites in that order, the space group before relaxing if it isn't P1, the number of arrangements that symmetry makes the same as this one, the relaxed volume in Å³/atom, and the energy in meV per atom above the lowest state of Sr4Cu8Si5Se3O24 that the search found. 

Si Se Si Si Si Si Se Se, ×1, 15.33, +82.4
Si Si Si Si Se Se Si Se, ×1, 15.52, +61.8
Si Se Si Si Si Se Si Se, ×1, 15.41, +91.6
Se Se Si Si Se Si Si Si, ×1, 15.05, +63.5, left the framework
Si Si Se Si Si Se Se Si, ×1, 15.02, +72.5
Se Si Si Si Si Se Se Si, ×1, 14.94, +85.3
Si Se Se Si Se Si Si Si, ×1, 14.78, +105.9
Si Si Si Si Se Si Se Se, ×1, 15.22, 0.0
Se Si Si Se Si Si Se Si, ×1, 14.72, +75.3, left the framework
Si Se Si Se Si Si Si Se, ×1, 14.95, +112.5
Si Si Se Se Si Si Se Si, ×1, 15.21, +127.9
Se Si Si Se Si Se Si Si, ×1, 14.75, +68.7, left the framework
Si Si Si Se Se Si Si Se, ×1, 15.47, +75.6
Si Si Se Se Si Se Si Si, ×1, 15.45, +95.2, left the framework
Si Si Se Se Si Si Si Se, ×1, 15.62, +150.9
Si Se Si Se Si Si Se Si, ×1, 14.84, +111.2, left the framework
Si Si Si Se Se Se Si Si, ×1, 15.59, +92.2
Se Si Si Se Si Si Si Se, ×1, 15.40, +128.6
Si Se Si Se Si Se Si Si, ×1, 15.54, +99.6, left the framework
Si Si Si Se Se Si Se Si, ×1, 15.62, +89.4
Si Si Si Si Se Se Se Si, ×1, 15.24, +47.5
Se Se Se Si Si Si Si Si, ×1, 14.41, +108.8, left the framework
Se Si Si Si Si Si Se Se, ×1, 15.29, +66.6
Si Si Se Si Si Si Se Se, ×1, 15.05, +97.4
Se Si Si Si Si Se Si Se, ×1, 15.19, +112.6
Si Si Se Si Si Se Si Se, ×1, 15.12, +106.9
Si Se Si Si Si Se Se Si, ×1, 15.41, +60.1
Se Si Se Si Se Si Si Si, ×1, 14.98, +109.9
Se Si Si Se Se Si Si Si, ×1, 14.72, +67.1, left the framework
Si Si Si Se Si Se Si Se, ×1, 15.41, +96.1
Si Si Se Se Se Si Si Si, ×1, 15.21, +89.0
Si Se Se Se Si Si Si Si, ×1, 15.06, +130.1
Si Si Si Se Si Si Se Se, ×1, 15.36, +90.1
Se Se Si Se Si Si Si Si, ×1, 14.47, +97.6, left the framework
Si Se Si Si Se Si Si Se, ×1, 15.23, +53.3
Si Si Se Si Se Si Se Si, ×1, 14.73, +77.2
Se Se Si Si Si Se Si Si, ×1, 14.95, +93.2, left the framework
Si Se Se Si Si Se Si Si, ×1, 15.20, +115.0, left the framework
Se Si Si Si Se Si Se Si, ×1, 14.98, +80.0
Si Si Si Si Si Se Se Se, ×1, 15.07, +30.0
Se Si Se Si Si Si Si Se, ×1, 15.21, +168.1
Si Si Se Si Se Se Si Si, ×1, 14.80, +79.2, left the framework
Se Se Si Si Si Si Se Si, ×1, 15.32, +92.3, left the framework
Si Se Se Si Si Si Se Si, ×1, 15.16, +145.9
Se Si Si Si Se Se Si Si, ×1, 15.61, +113.1
Se Si Si Si Se Si Si Se, ×1, 15.60, +87.3
Si Si Se Si Se Si Si Se, ×1, 14.98, +82.1
Se Si Se Si Si Se Si Si, ×1, 15.09, +111.8, left the framework
Si Se Si Si Se Si Se Si, ×1, 15.05, +49.0
Si Se Se Si Si Si Si Se, ×1, 14.85, +105.2
Se Se Si Si Si Si Si Se, ×1, 15.39, +124.7
Se Si Se Si Si Si Se Si, ×1, 15.21, +151.5
Si Se Si Si Se Se Si Si, ×1, 15.76, +73.4, left the framework
Si Se Si Se Se Si Si Si, ×1, 15.41, +145.5
Si Si Si Se Si Se Se Si, ×1, 15.09, +72.5
Se Si Se Se Si Si Si Si, ×1, 14.84, +147.7, left the framework

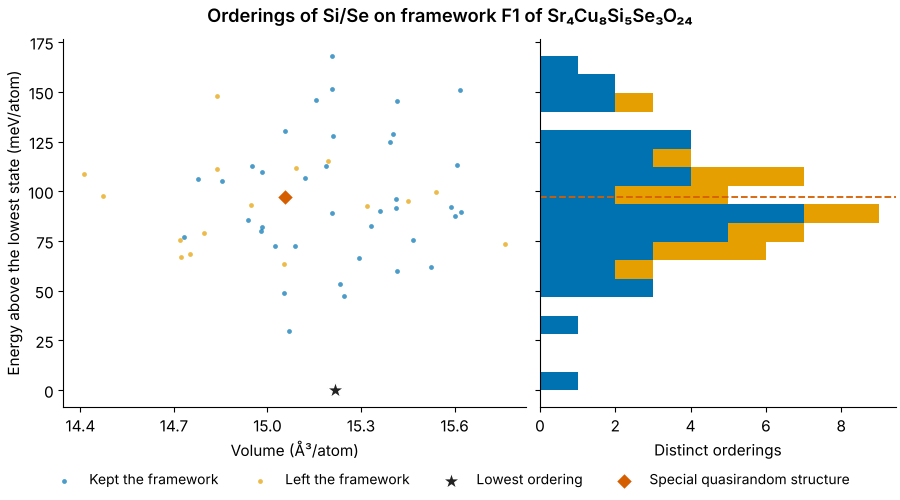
The 56 distinct orderings of Si/Se in the 44-atom cell of framework F1 lie from 0.0 to +168.1 meV/atom once relaxed. The special quasirandom structure lies at +97.3. The mean over all arrangements is +94.1. In 16 the atoms left the framework.
